# The search for the structures of LiInAgAuI6

The nominal charges in LiInAgAuI6 are Li +1, In +3, Ag +1, Au +1 and I -1. A search relaxed 37561 starts, in cells of up to 60 atoms, and found 3740 distinct states, numbered from the lowest. These energies come from a learned interatomic potential, not from DFT, and are for static structures at zero pressure. They are in meV per atom above the lowest state. A structure is given by its space group, its conventional cell in Å and degrees, and one atom of each site, with its Wyckoff position and fractional coordinates. Wave vectors and meshes refer to the primitive cell that was calculated, which isn't always the one printed. An atom's neighbours are those within 1.2 times the distance of its nearest, with each distance scaled by the two atoms' covalent radii, and any within the sum of those radii.

## The course of the search

Of the states, 106 lie within 5 meV/atom of the lowest, 382 within 10, 1867 within 25, 3071 within 50 and 3696 within 100. After the first search, 3 more lineages each began from starts of their own, and then all were merged. Before the merger the first search ended at 0.0 meV/atom, and the others at +5.2, +6.5 and +2.1. No start reached the lowest state directly: it came from changing or reordering another, so a lower state may well exist. Within 50 meV/atom of it, starts reached 3032 states, 2342 of them only once and 186 twice. By the Chao1 estimate about 14659 more in that range were missed.

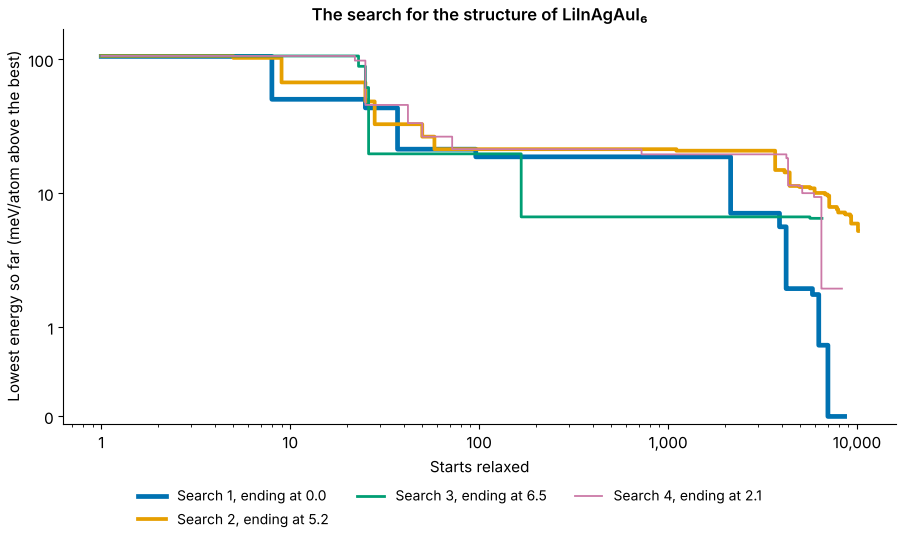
The lowest energy against the number of starts in 4 independent searches, which ended at 0.0, 5.2, 6.5 and 2.1 meV/atom above the lowest state. The curves use each state's final energy, so a curve can fall below the end that its search recorded. They were then merged, and 3,960 more starts, not shown, found nothing lower. The energy axis is linear up to 1 meV/atom and logarithmic above.

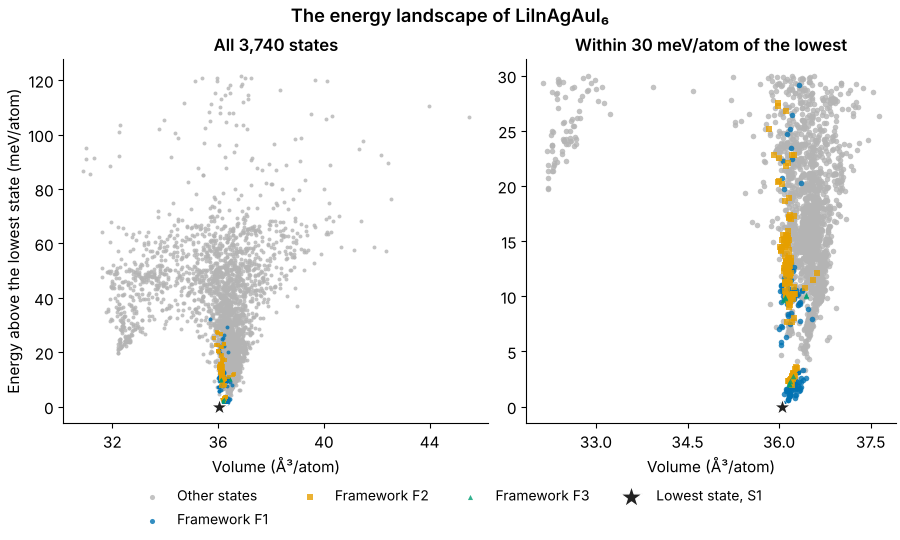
The energy and volume of the 3,740 states that the search relaxed fully, of which 2,116 lie within 30 meV/atom of the lowest. The lowest, S1, has space group P1 and 36.04 Å³/atom. Only the lower starts were followed to the end, so high states are under-counted. A framework's colour marks any state that loosely matches its geometry, in a cell of any size.

## The low-lying structures

S1, with 20 atoms in the cell that was calculated:
P1; a 6.073, b 7.574, c 17.341, α 82.8, β 80.0, γ 66.9
Li 0.385 0.096 0.076
Li 0.059 0.426 0.401
In 0.047 0.931 0.914
In 0.724 0.260 0.237
Ag 0.968 0.610 0.582
Ag 0.695 0.758 0.745
Au 0.479 0.523 0.497
Au 0.334 0.686 0.659
I 0.806 0.790 0.037
I 0.507 0.943 0.604
I 0.118 0.755 0.430
I 0.467 0.624 0.882
I 0.128 0.237 0.952
I 0.487 0.122 0.363
I 0.876 0.282 0.542
I 0.464 0.403 0.115
I 0.807 0.071 0.787
I 0.142 0.956 0.199
I 0.155 0.440 0.724
I 0.803 0.565 0.275
Li has 4 I at 2.73–2.78 Å; In has 4 I at 2.72 Å; Ag has 4 I at 2.81–2.94 Å; Au has 2 I at 2.57 Å.
Volume 36.04 Å³/atom. Energy 0.0 meV/atom.
By those neighbours, no two Li share an anion; no two In share an anion; the Ag polyhedra share edges with one another and form isolated groups; no two Au share an anion. All the bonds between cations and anions together form sheets.

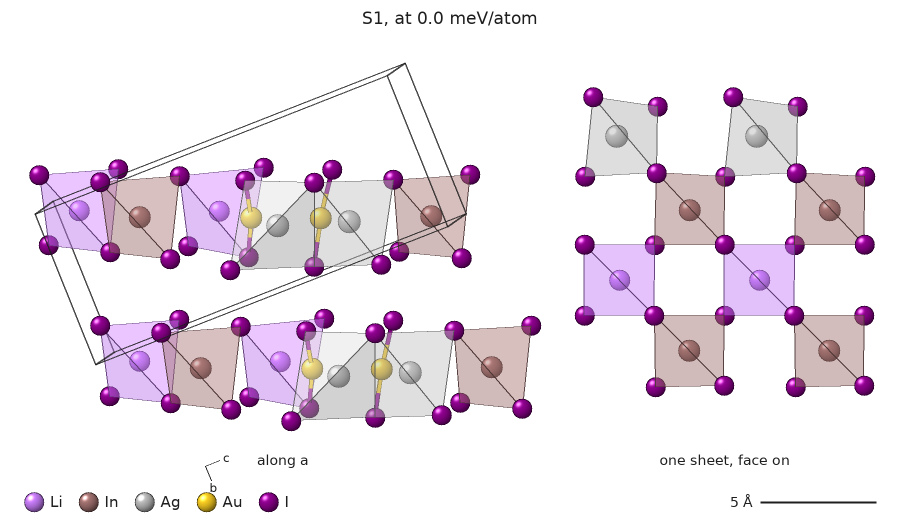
S1, at 0.0 meV/atom, seen along a (left) and as one sheet, face on (right), with its conventional cell outlined. Polyhedra are drawn round Li, In and Ag.

S2, with 40 atoms in the cell that was calculated:
P1; a 6.070, b 7.598, c 34.158, α 86.7, β 90.0, γ 66.5
Li 0.422 0.098 0.038
Li 0.088 0.767 0.376
Li 0.926 0.097 0.538
Li 0.759 0.428 0.701
In 0.507 0.933 0.458
In 0.839 0.264 0.119
In 0.005 0.934 0.957
In 0.343 0.262 0.619
Ag 0.229 0.437 0.203
Ag 0.273 0.586 0.285
Ag 0.762 0.610 0.791
Ag 0.570 0.760 0.873
Au 0.753 0.509 0.247
Au 0.652 0.672 0.328
Au 0.228 0.524 0.748
Au 0.165 0.688 0.829
I 0.826 0.793 0.018
I 0.833 0.913 0.305
I 0.362 0.756 0.214
I 0.908 0.628 0.439
I 0.603 0.238 0.477
I 0.674 0.126 0.183
I 0.154 0.253 0.274
I 0.519 0.405 0.057
I 0.194 0.071 0.395
I 0.242 0.959 0.100
I 0.489 0.439 0.361
I 0.936 0.573 0.135
I 0.328 0.790 0.519
I 0.310 0.944 0.802
I 0.832 0.756 0.715
I 0.411 0.625 0.941
I 0.104 0.238 0.976
I 0.169 0.124 0.681
I 0.650 0.283 0.771
I 0.022 0.404 0.557
I 0.702 0.072 0.893
I 0.745 0.956 0.600
I 0.021 0.441 0.862
I 0.441 0.566 0.638
Li has 4 I at 2.73–2.78 Å; In has 4 I at 2.72 Å; Ag has 4 I at 2.81–2.94 Å; Au has 2 I at 2.56–2.57 Å.
Volume 36.04 Å³/atom. Energy +0.1 meV/atom.
By those neighbours, no two Li share an anion; no two In share an anion; the Ag polyhedra share edges with one another and form isolated groups; no two Au share an anion. All the bonds between cations and anions together form sheets.

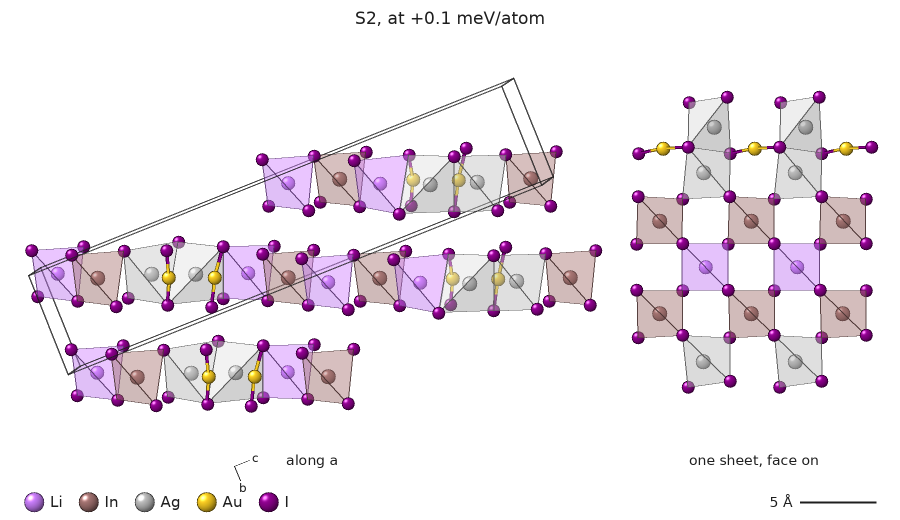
S2, at +0.1 meV/atom, seen along a (left) and as one sheet, face on (right), with its conventional cell outlined. Polyhedra are drawn round Li, In and Ag.

S3, with 40 atoms in the cell that was calculated:
P1; a 6.074, b 7.593, c 34.188, α 86.6, β 90.0, γ 66.4
Li 0.525 0.893 0.962
Li 0.016 0.911 0.463
Li 0.178 0.582 0.300
Li 0.358 0.223 0.124
In 0.432 0.078 0.543
In 0.108 0.726 0.881
In 0.943 0.057 0.042
In 0.597 0.748 0.382
Ag 0.672 0.553 0.797
Ag 0.877 0.403 0.712
Ag 0.823 0.251 0.627
Ag 0.354 0.403 0.212
Au 0.270 0.481 0.753
Au 0.348 0.324 0.671
Au 0.742 0.488 0.252
Au 0.826 0.318 0.172
I 0.622 0.199 0.981
I 0.752 0.071 0.699
I 0.122 0.235 0.785
I 0.529 0.387 0.560
I 0.836 0.773 0.525
I 0.805 0.865 0.817
I 0.421 0.734 0.726
I 0.927 0.586 0.942
I 0.268 0.939 0.607
I 0.207 0.031 0.900
I 0.955 0.569 0.639
I 0.513 0.417 0.864
I 0.112 0.218 0.482
I 0.247 0.074 0.194
I 0.581 0.254 0.286
I 0.040 0.361 0.061
I 0.344 0.751 0.023
I 0.286 0.886 0.319
I 0.918 0.732 0.230
I 0.420 0.605 0.443
I 0.769 0.919 0.105
I 0.694 0.053 0.401
I 0.432 0.552 0.138
I 0.999 0.443 0.363
Li has 4 I at 2.73–2.78 Å; In has 4 I at 2.72 Å; Ag has 4 I at 2.80–2.96 Å; Au has 2 I at 2.57 Å.
Volume 36.05 Å³/atom. Energy +0.3 meV/atom.
By those neighbours, no two Li share an anion; no two In share an anion; the Ag polyhedra share edges with one another and form isolated groups; no two Au share an anion. All the bonds between cations and anions together form sheets.

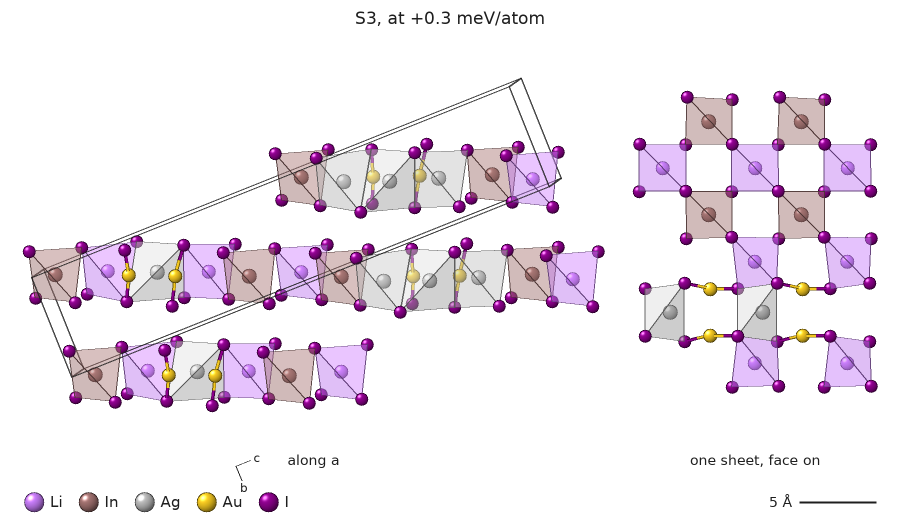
S3, at +0.3 meV/atom, seen along a (left) and as one sheet, face on (right), with its conventional cell outlined. Polyhedra are drawn round Li, In and Ag.

S4, with 40 atoms in the cell that was calculated:
P1; a 7.599, b 11.472, c 17.343, α 95.8, β 97.3, γ 103.8
Li 0.293 0.196 0.924
Li 0.789 0.689 0.924
Li 0.631 0.858 0.248
Li 0.958 0.532 0.601
In 0.959 0.024 0.083
In 0.623 0.359 0.761
In 0.456 0.524 0.088
In 0.124 0.863 0.765
Ag 0.090 0.486 0.423
Ag 0.102 0.346 0.255
Ag 0.448 0.010 0.592
Ag 0.583 0.991 0.426
Au 0.767 0.244 0.506
Au 0.857 0.167 0.344
Au 0.258 0.748 0.505
Au 0.332 0.663 0.341
I 0.195 0.406 0.964
I 0.199 0.258 0.398
I 0.827 0.063 0.570
I 0.857 0.232 0.118
I 0.304 0.065 0.046
I 0.368 0.242 0.635
I 0.718 0.442 0.462
I 0.637 0.231 0.884
I 0.468 0.398 0.212
I 0.031 0.074 0.801
I 0.524 0.072 0.277
I 0.969 0.401 0.725
I 0.696 0.901 0.962
I 0.675 0.760 0.387
I 0.317 0.568 0.572
I 0.366 0.736 0.125
I 0.800 0.562 0.048
I 0.869 0.748 0.638
I 0.196 0.936 0.450
I 0.135 0.731 0.886
I 0.981 0.905 0.211
I 0.528 0.569 0.800
I 0.998 0.570 0.277
I 0.470 0.899 0.729
Li has 4 I at 2.73–2.78 Å; In has 4 I at 2.72–2.73 Å; Ag has 4 I at 2.81–2.95 Å; Au has 2 I at 2.57 Å.
Volume 36.06 Å³/atom. Energy +0.3 meV/atom.
By those neighbours, no two Li share an anion; no two In share an anion; the Ag polyhedra share edges with one another and form isolated groups; no two Au share an anion. All the bonds between cations and anions together form sheets.

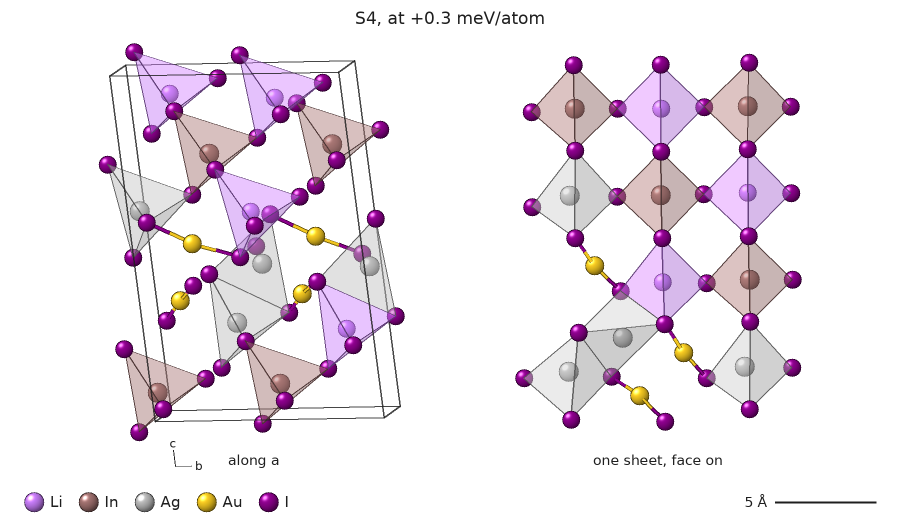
S4, at +0.3 meV/atom, seen along a (left) and as one sheet, face on (right), with its conventional cell outlined. Polyhedra are drawn round Li, In and Ag.

S5, with 40 atoms in the cell that was calculated:
P1; a 7.595, b 11.470, c 17.353, α 95.8, β 97.3, γ 103.8
Li 0.707 0.692 0.924
Li 0.204 0.193 0.923
Li 0.543 0.857 0.247
Li 0.370 0.030 0.601
In 0.874 0.024 0.084
In 0.037 0.859 0.761
In 0.372 0.523 0.086
In 0.540 0.362 0.763
Ag 0.005 0.486 0.422
Ag 0.023 0.347 0.255
Ag 0.866 0.513 0.592
Ag 0.502 0.992 0.424
Au 0.675 0.250 0.504
Au 0.763 0.163 0.342
Au 0.180 0.741 0.505
Au 0.257 0.665 0.343
I 0.611 0.903 0.962
I 0.104 0.253 0.396
I 0.244 0.561 0.569
I 0.774 0.234 0.118
I 0.716 0.562 0.047
I 0.783 0.743 0.635
I 0.618 0.439 0.448
I 0.052 0.731 0.884
I 0.387 0.399 0.211
I 0.446 0.573 0.800
I 0.430 0.069 0.275
I 0.383 0.900 0.724
I 0.111 0.404 0.963
I 0.601 0.764 0.387
I 0.729 0.070 0.572
I 0.281 0.735 0.122
I 0.218 0.064 0.046
I 0.284 0.246 0.637
I 0.129 0.940 0.462
I 0.550 0.231 0.885
I 0.893 0.904 0.210
I 0.943 0.070 0.800
I 0.923 0.574 0.277
I 0.886 0.400 0.728
Li has 4 I at 2.73–2.78 Å; In has 4 I at 2.72–2.73 Å; Ag has 4 I at 2.81–2.96 Å; Au has 2 I at 2.56–2.57 Å.
Volume 36.06 Å³/atom. Energy +0.4 meV/atom.
By those neighbours, no two Li share an anion; no two In share an anion; the Ag polyhedra share edges with one another and form isolated groups; no two Au share an anion. All the bonds between cations and anions together form sheets.

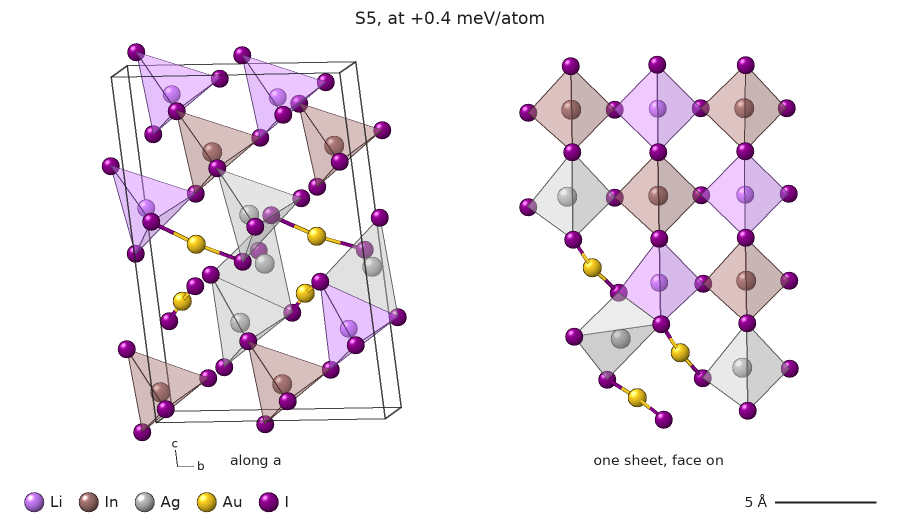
S5, at +0.4 meV/atom, seen along a (left) and as one sheet, face on (right), with its conventional cell outlined. Polyhedra are drawn round Li, In and Ag.

S6, with 40 atoms in the cell that was calculated:
P1; a 6.098, b 7.621, c 33.874, α 93.6, β 90.2, γ 113.0
Li 0.587 0.111 0.963
Li 0.743 0.432 0.800
Li 0.069 0.090 0.461
Li 0.222 0.418 0.299
In 0.493 0.929 0.542
In 0.165 0.271 0.882
In 0.009 0.951 0.043
In 0.647 0.250 0.380
Ag 0.746 0.614 0.709
Ag 0.930 0.758 0.627
Ag 0.355 0.611 0.208
Ag 0.437 0.777 0.126
Au 0.278 0.527 0.751
Au 0.340 0.688 0.670
Au 0.762 0.518 0.251
Au 0.840 0.701 0.171
I 0.190 0.807 0.982
I 0.195 0.944 0.697
I 0.671 0.759 0.785
I 0.092 0.624 0.558
I 0.392 0.231 0.523
I 0.337 0.130 0.819
I 0.860 0.288 0.729
I 0.487 0.416 0.943
I 0.797 0.068 0.606
I 0.769 0.969 0.901
I 0.485 0.441 0.637
I 0.065 0.573 0.862
I 0.671 0.786 0.480
I 0.718 0.975 0.195
I 0.173 0.745 0.278
I 0.613 0.642 0.060
I 0.907 0.253 0.025
I 0.824 0.110 0.318
I 0.351 0.259 0.232
I 0.971 0.395 0.441
I 0.315 0.092 0.107
I 0.250 0.948 0.399
I 0.009 0.462 0.143
I 0.556 0.556 0.360
Li has 4 I at 2.73–2.78 Å; In has 4 I at 2.72–2.73 Å; Ag has 4 I at 2.80–2.95 Å; Au has 2 I at 2.56–2.57 Å.
Volume 36.15 Å³/atom. Energy +0.6 meV/atom.
By those neighbours, no two Li share an anion; no two In share an anion; the Ag polyhedra share edges with one another and form isolated groups; no two Au share an anion. All the bonds between cations and anions together form sheets.

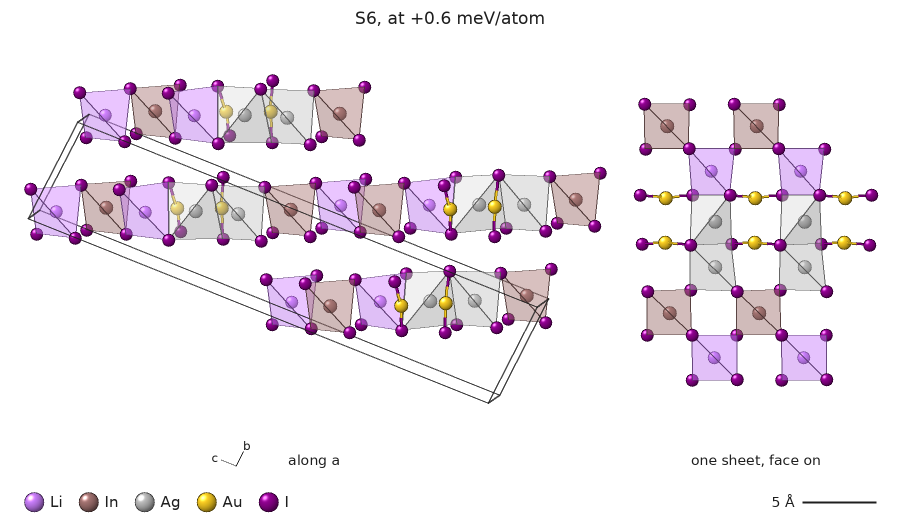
S6, at +0.6 meV/atom, seen along a (left) and as one sheet, face on (right), with its conventional cell outlined. Polyhedra are drawn round Li, In and Ag.

S7, with 40 atoms in the cell that was calculated:
P1; a 7.625, b 11.566, c 17.224, α 95.5, β 97.5, γ 104.4
Li 0.290 0.195 0.923
Li 0.447 0.037 0.597
Li 0.794 0.697 0.923
Li 0.970 0.537 0.600
In 0.961 0.026 0.085
In 0.623 0.366 0.761
In 0.459 0.525 0.084
In 0.125 0.867 0.762
Ag 0.098 0.486 0.417
Ag 0.110 0.352 0.253
Ag 0.536 0.932 0.416
Ag 0.617 0.848 0.253
Au 0.765 0.241 0.504
Au 0.868 0.172 0.343
Au 0.263 0.749 0.500
Au 0.355 0.668 0.340
I 0.195 0.404 0.961
I 0.210 0.262 0.396
I 0.790 0.048 0.559
I 0.857 0.232 0.119
I 0.305 0.068 0.048
I 0.362 0.251 0.635
I 0.732 0.441 0.460
I 0.635 0.236 0.884
I 0.476 0.403 0.211
I 0.028 0.074 0.798
I 0.529 0.073 0.286
I 0.965 0.401 0.722
I 0.699 0.906 0.962
I 0.701 0.737 0.390
I 0.325 0.571 0.567
I 0.364 0.734 0.117
I 0.803 0.566 0.046
I 0.869 0.745 0.636
I 0.192 0.943 0.460
I 0.139 0.736 0.884
I 0.983 0.906 0.213
I 0.530 0.575 0.799
I 0.019 0.579 0.273
I 0.467 0.908 0.723
Li has 4 I at 2.73–2.79 Å; In has 4 I at 2.72–2.73 Å; Ag has 4 I at 2.80–2.93 Å; Au has 2 I at 2.56–2.57 Å.
Volume 36.14 Å³/atom. Energy +0.6 meV/atom.
By those neighbours, no two Li share an anion; no two In share an anion; the Ag polyhedra share edges with one another and form isolated groups; no two Au share an anion. All the bonds between cations and anions together form sheets.

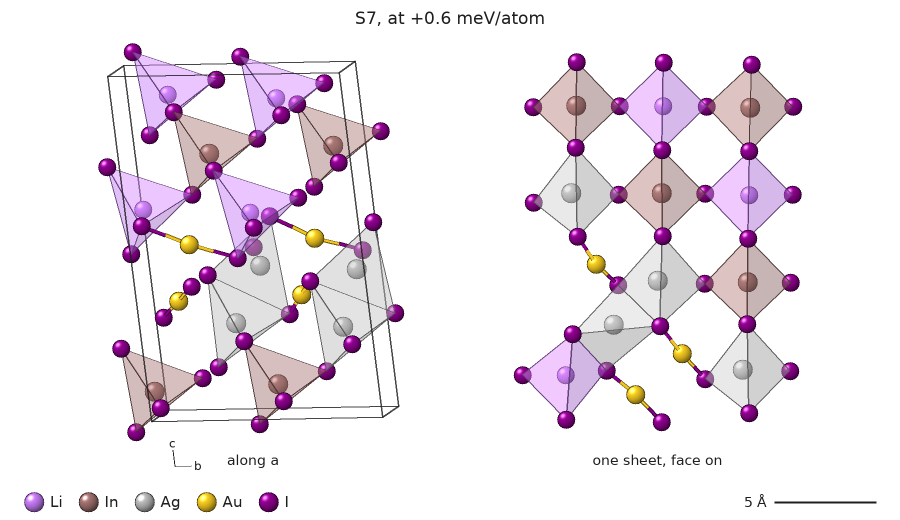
S7, at +0.6 meV/atom, seen along a (left) and as one sheet, face on (right), with its conventional cell outlined. Polyhedra are drawn round Li, In and Ag.

S8, with 40 atoms in the cell that was calculated:
P1; a 6.098, b 7.646, c 33.875, α 93.6, β 90.1, γ 113.4
Li 0.470 0.886 0.038
Li 0.313 0.566 0.201
Li 0.988 0.912 0.540
Li 0.626 0.214 0.876
In 0.568 0.072 0.458
In 0.893 0.727 0.119
In 0.050 0.046 0.957
In 0.407 0.749 0.620
Ag 0.134 0.389 0.292
Ag 0.171 0.241 0.374
Ag 0.834 0.575 0.703
Ag 0.752 0.404 0.785
Au 0.752 0.473 0.249
Au 0.653 0.313 0.330
Au 0.238 0.497 0.749
Au 0.165 0.313 0.828
I 0.374 0.191 0.019
I 0.252 0.056 0.303
I 0.915 0.241 0.215
I 0.470 0.378 0.442
I 0.167 0.770 0.477
I 0.206 0.868 0.182
I 0.571 0.713 0.272
I 0.069 0.582 0.057
I 0.731 0.931 0.394
I 0.795 0.030 0.099
I 0.042 0.560 0.363
I 0.494 0.426 0.138
I 0.889 0.215 0.520
I 0.751 0.054 0.809
I 0.406 0.258 0.720
I 0.960 0.351 0.938
I 0.651 0.743 0.976
I 0.714 0.890 0.684
I 0.117 0.770 0.772
I 0.588 0.607 0.559
I 0.227 0.906 0.895
I 0.307 0.051 0.602
I 0.576 0.541 0.856
I 0.010 0.439 0.637
Li has 4 I at 2.73–2.78 Å; In has 4 I at 2.72–2.73 Å; Ag has 4 I at 2.80–2.95 Å; Au has 2 I at 2.56–2.57 Å.
Volume 36.15 Å³/atom. Energy +0.7 meV/atom.
By those neighbours, no two Li share an anion; no two In share an anion; the Ag polyhedra share edges with one another and form isolated groups; no two Au share an anion. All the bonds between cations and anions together form sheets.

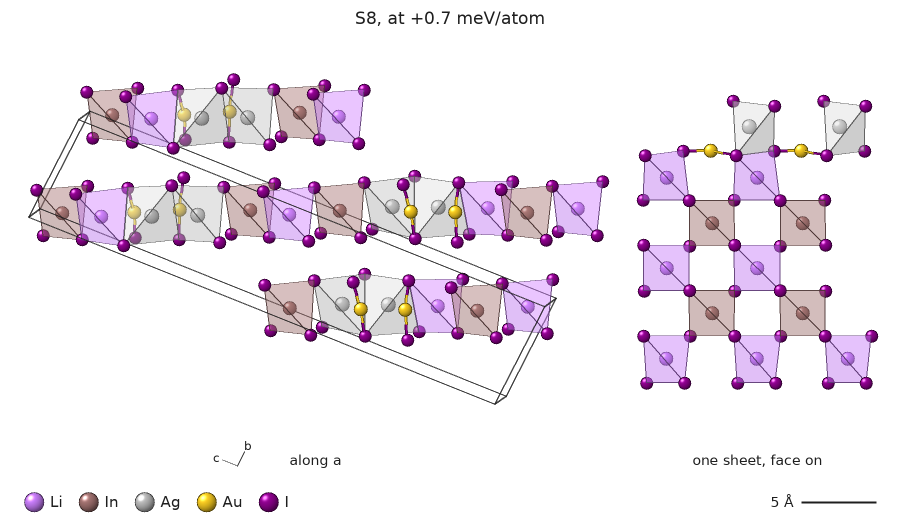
S8, at +0.7 meV/atom, seen along a (left) and as one sheet, face on (right), with its conventional cell outlined. Polyhedra are drawn round Li, In and Ag.

S9, with 20 atoms in the cell that was calculated:
P1; a 6.140, b 7.664, c 17.030, α 82.1, β 80.0, γ 67.1
Li 0.425 0.072 0.075
Li 0.119 0.390 0.399
In 0.079 0.918 0.913
In 0.770 0.228 0.237
Ag 0.881 0.584 0.581
Ag 0.733 0.750 0.746
Au 0.527 0.490 0.497
Au 0.367 0.675 0.655
I 0.839 0.771 0.036
I 0.513 0.947 0.608
I 0.144 0.716 0.442
I 0.487 0.611 0.879
I 0.164 0.218 0.950
I 0.532 0.084 0.363
I 0.917 0.232 0.534
I 0.506 0.375 0.114
I 0.833 0.062 0.785
I 0.181 0.928 0.200
I 0.169 0.436 0.712
I 0.841 0.531 0.277
Li has 4 I at 2.73–2.77 Å; In has 4 I at 2.72–2.73 Å; Ag has 4 I at 2.81–2.92 Å; Au has 2 I at 2.56–2.57 Å.
Volume 36.26 Å³/atom. Energy +0.8 meV/atom.
By those neighbours, no two Li share an anion; no two In share an anion; the Ag polyhedra share edges with one another and form isolated groups; no two Au share an anion. All the bonds between cations and anions together form sheets.

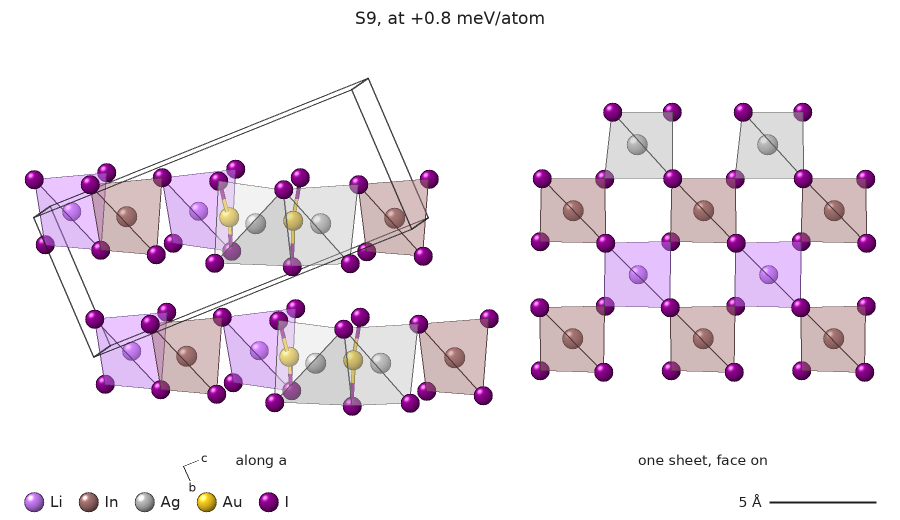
S9, at +0.8 meV/atom, seen along a (left) and as one sheet, face on (right), with its conventional cell outlined. Polyhedra are drawn round Li, In and Ag.

S10, with 40 atoms in the cell that was calculated:
P1; a 7.662, b 11.497, c 17.246, α 95.7, β 97.6, γ 104.1
Li 0.211 0.025 0.825
Li 0.534 0.703 0.177
Li 0.860 0.365 0.499
Li 0.357 0.858 0.499
In 0.531 0.192 0.659
In 0.690 0.032 0.341
In 0.026 0.691 0.663
In 0.187 0.528 0.335
Ag 0.657 0.652 0.997
Ag 0.674 0.518 0.829
Ag 0.002 0.182 0.167
Ag 0.096 0.107 0.002
Au 0.822 0.921 0.078
Au 0.899 0.830 0.916
Au 0.333 0.410 0.080
Au 0.438 0.337 0.921
I 0.556 0.072 0.787
I 0.596 0.242 0.376
I 0.435 0.914 0.214
I 0.873 0.234 0.623
I 0.423 0.397 0.694
I 0.889 0.743 0.145
I 0.530 0.566 0.299
I 0.565 0.739 0.851
I 0.266 0.069 0.537
I 0.245 0.910 0.958
I 0.201 0.399 0.459
I 0.293 0.610 0.038
I 0.037 0.563 0.787
I 0.095 0.738 0.375
I 0.928 0.412 0.209
I 0.366 0.728 0.623
I 0.941 0.904 0.701
I 0.370 0.220 0.138
I 0.033 0.069 0.305
I 0.103 0.232 0.864
I 0.762 0.574 0.539
I 0.778 0.431 0.973
I 0.702 0.899 0.462
I 0.733 0.105 0.027
Li has 4 I at 2.73–2.79 Å; In has 4 I at 2.72–2.73 Å; Ag has 4 I at 2.81–2.93 Å; Au has 2 I at 2.56–2.57 Å.
Volume 36.16 Å³/atom. Energy +0.8 meV/atom.
By those neighbours, no two Li share an anion; no two In share an anion; the Ag polyhedra share edges with one another and form isolated groups; no two Au share an anion. All the bonds between cations and anions together form sheets.

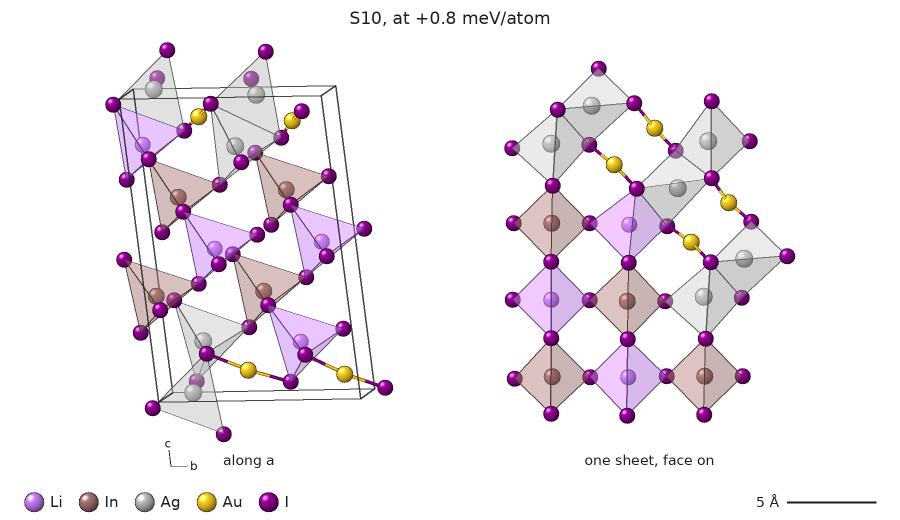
S10, at +0.8 meV/atom, seen along a (left) and as one sheet, face on (right), with its conventional cell outlined. Polyhedra are drawn round Li, In and Ag.

S11, with 40 atoms in the cell that was calculated:
P1; a 7.650, b 11.528, c 17.225, α 95.7, β 97.7, γ 104.0
Li 0.209 0.041 0.832
Li 0.043 0.216 0.187
Li 0.869 0.376 0.507
Li 0.370 0.875 0.509
In 0.539 0.205 0.669
In 0.697 0.042 0.345
In 0.041 0.706 0.671
In 0.202 0.547 0.349
Ag 0.164 0.173 0.009
Ag 0.699 0.530 0.839
Ag 0.517 0.700 0.177
Ag 0.610 0.613 0.008
Au 0.336 0.438 0.087
Au 0.425 0.344 0.927
Au 0.843 0.922 0.091
Au 0.933 0.850 0.930
I 0.557 0.083 0.795
I 0.606 0.252 0.384
I 0.947 0.427 0.222
I 0.881 0.245 0.630
I 0.443 0.414 0.704
I 0.399 0.260 0.156
I 0.040 0.079 0.308
I 0.093 0.250 0.859
I 0.274 0.084 0.547
I 0.770 0.416 0.976
I 0.213 0.414 0.471
I 0.799 0.121 0.049
I 0.059 0.581 0.797
I 0.107 0.756 0.385
I 0.438 0.928 0.218
I 0.383 0.745 0.634
I 0.943 0.914 0.709
I 0.882 0.730 0.146
I 0.546 0.585 0.313
I 0.597 0.749 0.875
I 0.777 0.587 0.548
I 0.275 0.951 0.973
I 0.712 0.914 0.469
I 0.251 0.622 0.035
Li has 4 I at 2.73–2.79 Å; In has 4 I at 2.72–2.73 Å; Ag has 4 I at 2.82–2.92 Å; Au has 2 I at 2.56–2.58 Å.
Volume 36.17 Å³/atom. Energy +1.0 meV/atom.
By those neighbours, no two Li share an anion; no two In share an anion; the Ag polyhedra share edges with one another and form isolated groups; no two Au share an anion. All the bonds between cations and anions together form sheets.

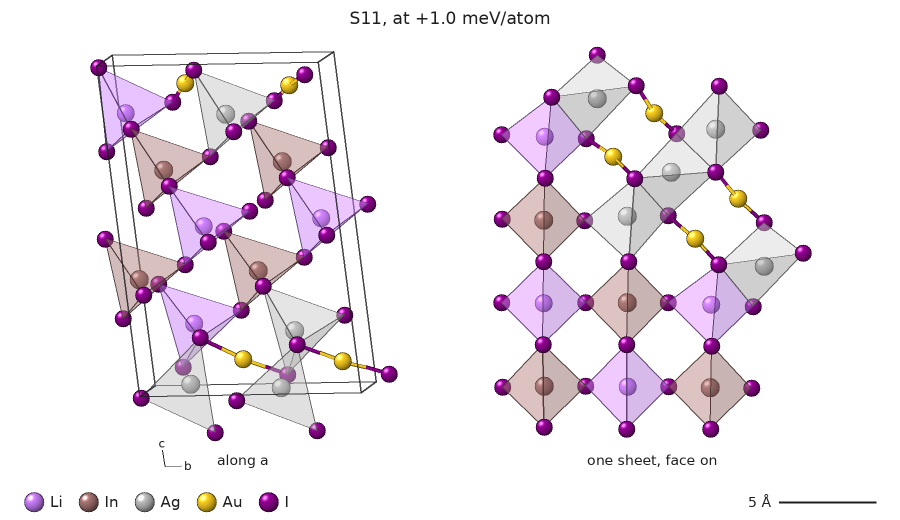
S11, at +1.0 meV/atom, seen along a (left) and as one sheet, face on (right), with its conventional cell outlined. Polyhedra are drawn round Li, In and Ag.

S12, with 40 atoms in the cell that was calculated:
P1; a 6.097, b 7.577, c 34.220, α 93.6, β 90.1, γ 113.5
Li 0.471 0.896 0.039
Li 0.141 0.236 0.375
Li 0.815 0.579 0.701
Li 0.634 0.221 0.877
In 0.557 0.072 0.457
In 0.891 0.732 0.119
In 0.051 0.057 0.958
In 0.394 0.743 0.619
Ag 0.329 0.562 0.203
Ag 0.136 0.415 0.285
Ag 0.972 0.907 0.538
Ag 0.638 0.402 0.789
Au 0.734 0.491 0.247
Au 0.671 0.330 0.327
Au 0.251 0.486 0.748
Au 0.165 0.317 0.829
I 0.373 0.202 0.019
I 0.250 0.089 0.305
I 0.878 0.243 0.214
I 0.456 0.375 0.438
I 0.161 0.761 0.475
I 0.194 0.873 0.183
I 0.588 0.748 0.274
I 0.069 0.590 0.058
I 0.734 0.932 0.395
I 0.791 0.037 0.100
I 0.066 0.563 0.361
I 0.486 0.425 0.136
I 0.873 0.223 0.518
I 0.746 0.073 0.807
I 0.411 0.252 0.715
I 0.953 0.362 0.939
I 0.651 0.753 0.977
I 0.709 0.883 0.681
I 0.074 0.730 0.771
I 0.558 0.592 0.557
I 0.223 0.917 0.895
I 0.307 0.054 0.601
I 0.559 0.550 0.863
I 0.991 0.441 0.638
Li has 4 I at 2.73–2.78 Å; In has 4 I at 2.72 Å; Ag has 4 I at 2.81–2.95 Å; Au has 2 I at 2.56–2.57 Å.
Volume 36.16 Å³/atom. Energy +1.0 meV/atom.
By those neighbours, no two Li share an anion; no two In share an anion; the Ag polyhedra share edges with one another and form isolated groups; no two Au share an anion. All the bonds between cations and anions together form sheets.

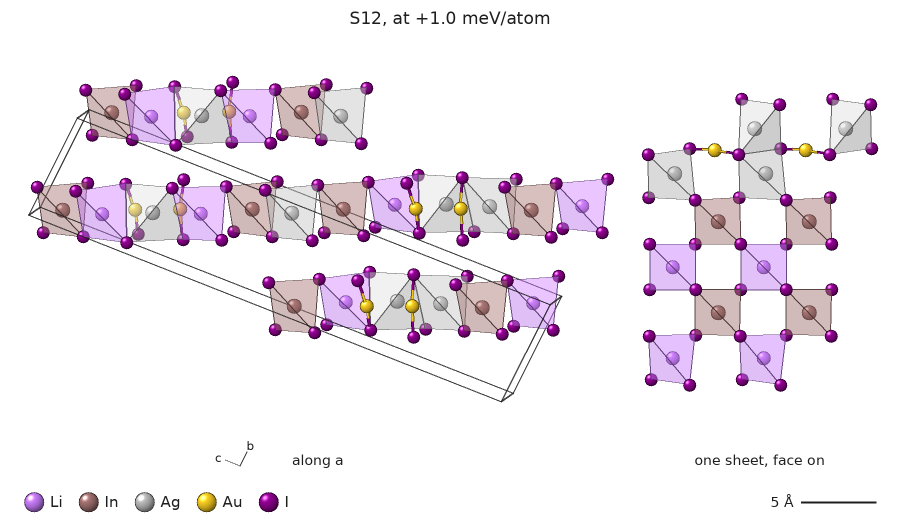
S12, at +1.0 meV/atom, seen along a (left) and as one sheet, face on (right), with its conventional cell outlined. Polyhedra are drawn round Li, In and Ag.

S13, with 40 atoms in the cell that was calculated:
P1; a 6.098, b 7.577, c 34.207, α 93.6, β 90.1, γ 113.5
Li 0.143 0.233 0.376
Li 0.981 0.909 0.538
Li 0.822 0.583 0.699
Li 0.639 0.224 0.875
In 0.561 0.070 0.457
In 0.891 0.729 0.120
In 0.054 0.059 0.957
In 0.402 0.747 0.618
Ag 0.470 0.894 0.038
Ag 0.330 0.557 0.204
Ag 0.138 0.414 0.285
Ag 0.646 0.404 0.787
Au 0.735 0.489 0.247
Au 0.673 0.328 0.328
Au 0.258 0.489 0.747
Au 0.172 0.319 0.828
I 0.370 0.210 0.019
I 0.253 0.087 0.305
I 0.879 0.241 0.214
I 0.463 0.375 0.438
I 0.162 0.766 0.476
I 0.198 0.869 0.183
I 0.590 0.746 0.274
I 0.056 0.579 0.058
I 0.733 0.930 0.395
I 0.801 0.039 0.102
I 0.068 0.561 0.361
I 0.484 0.422 0.136
I 0.884 0.215 0.518
I 0.752 0.075 0.806
I 0.419 0.255 0.713
I 0.953 0.363 0.938
I 0.659 0.749 0.975
I 0.714 0.887 0.680
I 0.081 0.732 0.770
I 0.579 0.602 0.557
I 0.231 0.920 0.895
I 0.305 0.052 0.599
I 0.564 0.553 0.861
I 0.002 0.443 0.637
Li has 4 I at 2.73–2.78 Å; In has 4 I at 2.72–2.73 Å; Ag has 4 I at 2.81–2.95 Å; Au has 2 I at 2.57 Å.
Volume 36.16 Å³/atom. Energy +1.0 meV/atom.
By those neighbours, no two Li share an anion; no two In share an anion; the Ag polyhedra share edges with one another and form isolated groups; no two Au share an anion. All the bonds between cations and anions together form sheets.

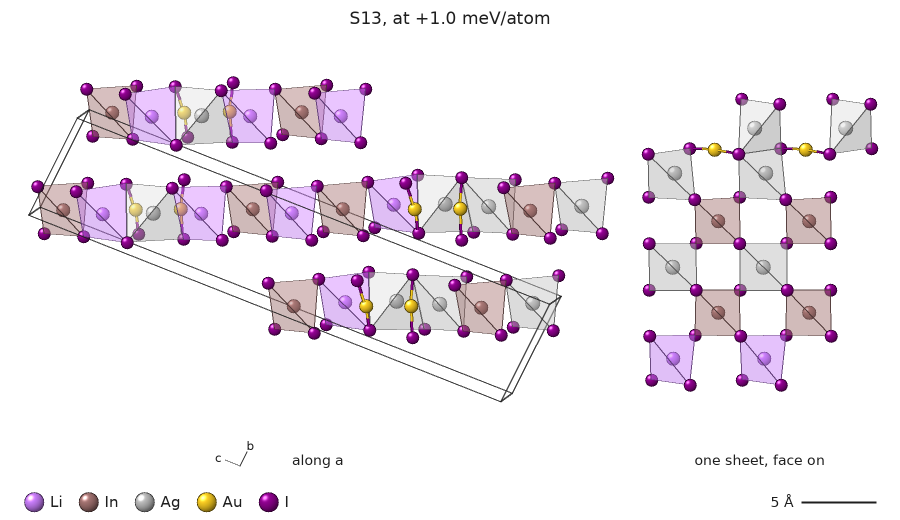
S13, at +1.0 meV/atom, seen along a (left) and as one sheet, face on (right), with its conventional cell outlined. Polyhedra are drawn round Li, In and Ag.

S14, with 40 atoms in the cell that was calculated:
P1; a 7.698, b 11.621, c 17.035, α 95.5, β 98.2, γ 104.0
Li 0.121 0.014 0.823
Li 0.429 0.699 0.177
Li 0.769 0.354 0.499
Li 0.266 0.847 0.499
In 0.442 0.179 0.659
In 0.093 0.520 0.336
In 0.940 0.680 0.663
In 0.593 0.024 0.339
Ag 0.504 0.581 0.997
Ag 0.595 0.507 0.828
Ag 0.922 0.182 0.170
Ag 0.994 0.083 0.002
Au 0.724 0.906 0.078
Au 0.817 0.819 0.919
Au 0.238 0.407 0.078
Au 0.344 0.321 0.921
I 0.466 0.056 0.787
I 0.503 0.232 0.375
I 0.332 0.908 0.212
I 0.783 0.221 0.623
I 0.336 0.382 0.695
I 0.768 0.717 0.136
I 0.432 0.557 0.298
I 0.481 0.719 0.863
I 0.175 0.057 0.537
I 0.162 0.900 0.958
I 0.109 0.389 0.459
I 0.169 0.602 0.042
I 0.954 0.551 0.788
I 0.000 0.727 0.375
I 0.830 0.403 0.210
I 0.279 0.717 0.625
I 0.848 0.887 0.702
I 0.279 0.216 0.133
I 0.932 0.054 0.302
I 0.008 0.217 0.865
I 0.674 0.562 0.539
I 0.688 0.400 0.967
I 0.608 0.890 0.462
I 0.644 0.093 0.032
Li has 4 I at 2.73–2.78 Å; In has 4 I at 2.72 Å; Ag has 4 I at 2.81–2.93 Å; Au has 2 I at 2.56–2.57 Å.
Volume 36.26 Å³/atom. Energy +1.0 meV/atom.
By those neighbours, no two Li share an anion; no two In share an anion; the Ag polyhedra share edges with one another and form isolated groups; no two Au share an anion. All the bonds between cations and anions together form sheets.

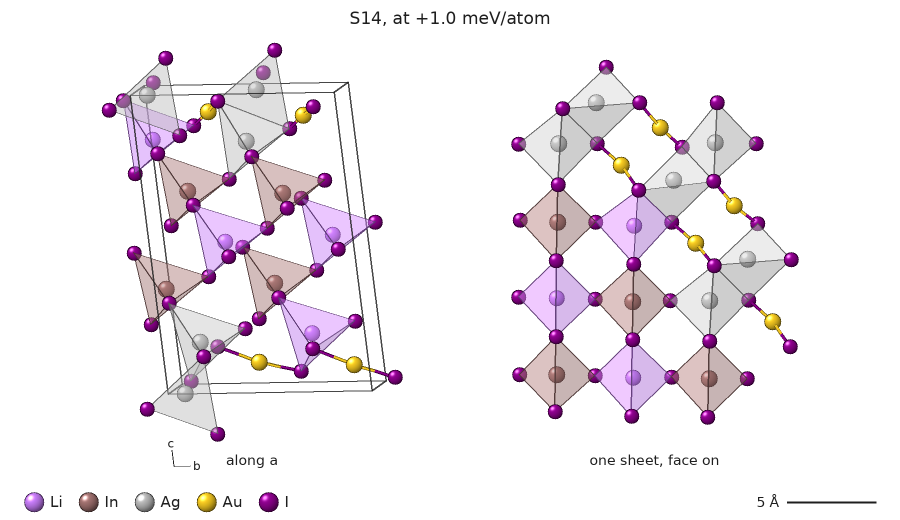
S14, at +1.0 meV/atom, seen along a (left) and as one sheet, face on (right), with its conventional cell outlined. Polyhedra are drawn round Li, In and Ag.

S15, with 40 atoms in the cell that was calculated:
P1; a 6.101, b 13.898, c 17.374, α 93.9, β 100.1, γ 90.3
Li 0.554 0.952 0.072
Li 0.715 0.789 0.395
Li 0.889 0.614 0.748
Li 0.217 0.290 0.399
In 0.469 0.534 0.910
In 0.133 0.871 0.233
In 0.977 0.035 0.910
In 0.634 0.371 0.235
Ag 0.717 0.701 0.573
Ag 0.050 0.453 0.073
Ag 0.214 0.197 0.578
Ag 0.419 0.123 0.742
Au 0.249 0.742 0.491
Au 0.328 0.661 0.653
Au 0.746 0.242 0.494
Au 0.811 0.158 0.655
I 0.775 0.611 0.033
I 0.007 0.538 0.609
I 0.493 0.624 0.425
I 0.198 0.685 0.873
I 0.741 0.883 0.948
I 0.438 0.941 0.358
I 0.973 0.864 0.534
I 0.320 0.799 0.110
I 0.152 0.967 0.784
I 0.377 0.527 0.198
I 0.638 0.779 0.720
I 0.904 0.718 0.270
I 0.285 0.106 0.034
I 0.509 0.030 0.600
I 0.990 0.126 0.426
I 0.712 0.189 0.879
I 0.249 0.378 0.948
I 0.942 0.442 0.360
I 0.470 0.362 0.540
I 0.814 0.295 0.113
I 0.647 0.463 0.786
I 0.865 0.023 0.195
I 0.113 0.280 0.721
I 0.398 0.220 0.273
Li has 4 I at 2.73–2.78 Å; In has 4 I at 2.72–2.73 Å; Ag has 4 I at 2.81–2.95 Å; Au has 2 I at 2.57 Å.
Volume 36.17 Å³/atom. Energy +1.0 meV/atom.
By those neighbours, no two Li share an anion; no two In share an anion; the Ag polyhedra share edges with one another and form isolated groups; no two Au share an anion. All the bonds between cations and anions together form sheets.

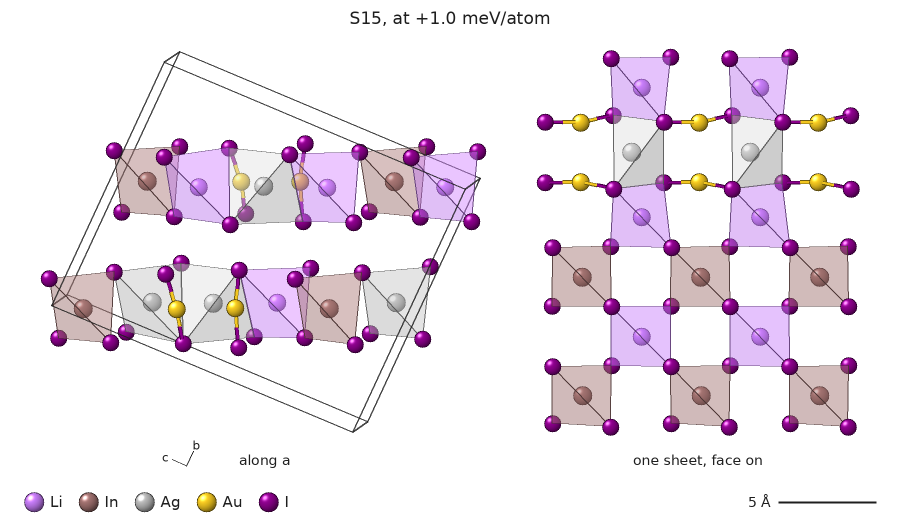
S15, at +1.0 meV/atom, seen along a (left) and as one sheet, face on (right), with its conventional cell outlined. Polyhedra are drawn round Li, In and Ag.

S16, with 40 atoms in the cell that was calculated:
P1; a 6.101, b 13.902, c 17.370, α 93.8, β 100.1, γ 90.3
Li 0.064 0.453 0.077
Li 0.232 0.289 0.402
Li 0.904 0.613 0.753
Li 0.728 0.787 0.400
In 0.484 0.533 0.916
In 0.647 0.371 0.238
In 0.990 0.034 0.913
In 0.147 0.870 0.238
Ag 0.730 0.699 0.576
Ag 0.568 0.952 0.076
Ag 0.229 0.196 0.583
Ag 0.431 0.122 0.744
Au 0.263 0.740 0.495
Au 0.342 0.659 0.657
Au 0.761 0.242 0.498
Au 0.824 0.157 0.658
I 0.291 0.109 0.038
I 0.021 0.537 0.613
I 0.007 0.126 0.431
I 0.217 0.685 0.877
I 0.763 0.879 0.949
I 0.953 0.441 0.363
I 0.988 0.862 0.539
I 0.834 0.299 0.116
I 0.168 0.966 0.788
I 0.890 0.026 0.202
I 0.654 0.777 0.724
I 0.417 0.218 0.276
I 0.795 0.606 0.037
I 0.524 0.029 0.603
I 0.505 0.622 0.428
I 0.719 0.187 0.882
I 0.254 0.381 0.954
I 0.455 0.940 0.362
I 0.483 0.361 0.543
I 0.327 0.795 0.115
I 0.658 0.462 0.790
I 0.380 0.523 0.199
I 0.126 0.280 0.725
I 0.912 0.719 0.275
Li has 4 I at 2.73–2.78 Å; In has 4 I at 2.72–2.73 Å; Ag has 4 I at 2.80–2.95 Å; Au has 2 I at 2.56–2.57 Å.
Volume 36.17 Å³/atom. Energy +1.1 meV/atom.
By those neighbours, no two Li share an anion; no two In share an anion; the Ag polyhedra share edges with one another and form isolated groups; no two Au share an anion. All the bonds between cations and anions together form sheets.

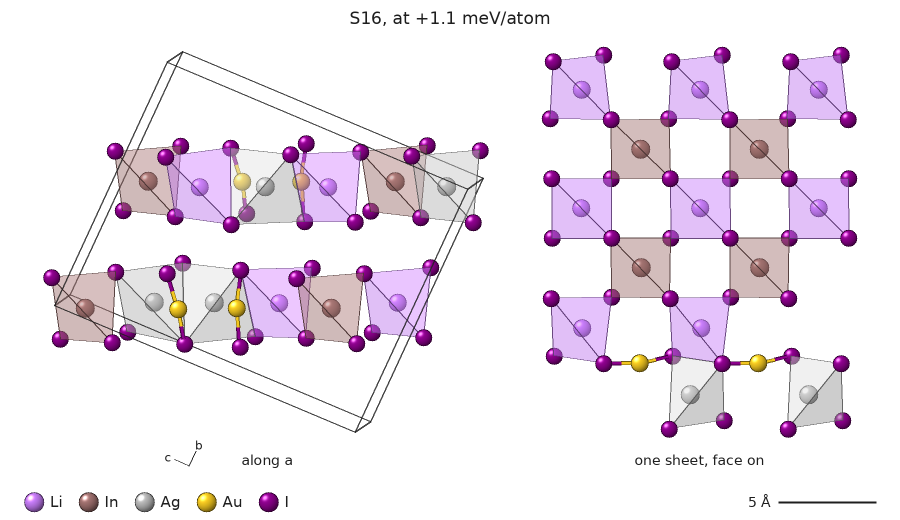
S16, at +1.1 meV/atom, seen along a (left) and as one sheet, face on (right), with its conventional cell outlined. Polyhedra are drawn round Li, In and Ag.

S17, with 40 atoms in the cell that was calculated:
P1; a 7.700, b 11.654, c 16.983, α 95.4, β 98.4, γ 103.8
Li 0.215 0.024 0.823
Li 0.017 0.209 0.179
Li 0.863 0.364 0.499
Li 0.363 0.862 0.501
In 0.539 0.191 0.661
In 0.684 0.033 0.338
In 0.038 0.690 0.662
In 0.188 0.536 0.338
Ag 0.085 0.088 0.000
Ag 0.705 0.522 0.828
Ag 0.525 0.706 0.170
Ag 0.592 0.585 0.999
Au 0.318 0.416 0.077
Au 0.425 0.325 0.922
Au 0.825 0.912 0.081
Au 0.923 0.831 0.921
I 0.559 0.065 0.788
I 0.595 0.241 0.376
I 0.924 0.418 0.213
I 0.878 0.231 0.624
I 0.436 0.394 0.698
I 0.354 0.226 0.136
I 0.022 0.067 0.299
I 0.091 0.222 0.864
I 0.270 0.070 0.538
I 0.769 0.402 0.965
I 0.204 0.402 0.461
I 0.752 0.106 0.046
I 0.059 0.561 0.788
I 0.096 0.742 0.376
I 0.419 0.918 0.212
I 0.377 0.729 0.625
I 0.943 0.895 0.702
I 0.875 0.721 0.132
I 0.526 0.569 0.300
I 0.587 0.730 0.866
I 0.770 0.572 0.539
I 0.268 0.913 0.959
I 0.703 0.901 0.461
I 0.248 0.606 0.032
Li has 4 I at 2.73–2.77 Å; In has 4 I at 2.72–2.73 Å; Ag has 4 I at 2.82–2.94 Å; Au has 2 I at 2.56–2.57 Å.
Volume 36.27 Å³/atom. Energy +1.1 meV/atom.
By those neighbours, no two Li share an anion; no two In share an anion; the Ag polyhedra share edges with one another and form isolated groups; no two Au share an anion. All the bonds between cations and anions together form sheets.

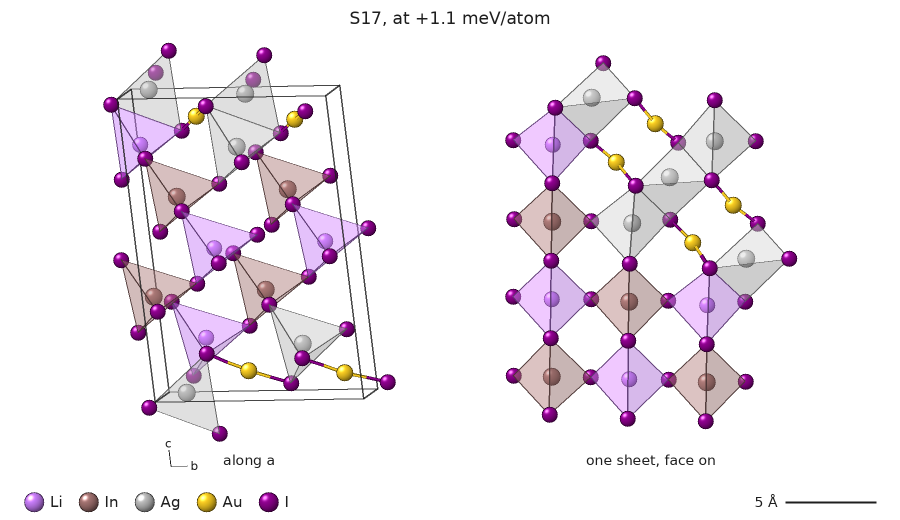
S17, at +1.1 meV/atom, seen along a (left) and as one sheet, face on (right), with its conventional cell outlined. Polyhedra are drawn round Li, In and Ag.

S18, with 40 atoms in the cell that was calculated:
P1; a 6.112, b 7.579, c 34.081, α 93.5, β 90.2, γ 113.6
Li 0.595 0.121 0.959
Li 0.068 0.087 0.460
Li 0.224 0.414 0.299
Li 0.284 0.608 0.209
In 0.489 0.925 0.540
In 0.174 0.284 0.878
In 0.013 0.957 0.040
In 0.646 0.248 0.379
Ag 0.780 0.455 0.794
Ag 0.724 0.606 0.709
Ag 0.927 0.754 0.625
Ag 0.440 0.782 0.121
Au 0.254 0.527 0.750
Au 0.330 0.683 0.669
Au 0.754 0.515 0.250
Au 0.834 0.698 0.169
I 0.194 0.815 0.979
I 0.179 0.936 0.696
I 0.647 0.772 0.783
I 0.085 0.617 0.557
I 0.389 0.230 0.522
I 0.336 0.144 0.815
I 0.850 0.275 0.723
I 0.496 0.426 0.940
I 0.793 0.066 0.604
I 0.773 0.980 0.897
I 0.478 0.437 0.636
I 0.077 0.593 0.862
I 0.666 0.782 0.479
I 0.675 0.946 0.195
I 0.162 0.740 0.280
I 0.615 0.644 0.056
I 0.912 0.262 0.022
I 0.818 0.107 0.317
I 0.334 0.274 0.228
I 0.969 0.393 0.440
I 0.316 0.097 0.104
I 0.246 0.943 0.398
I 0.011 0.465 0.140
I 0.553 0.555 0.360
Li has 4 I at 2.73–2.79 Å; In has 4 I at 2.72–2.73 Å; Ag has 4 I at 2.78–2.96 Å; Au has 2 I at 2.56–2.57 Å.
Volume 36.09 Å³/atom. Energy +1.1 meV/atom.

S19, with 40 atoms in the cell that was calculated:
P1; a 7.580, b 11.515, c 17.370, α 95.7, β 97.6, γ 103.7
Li 0.452 0.029 0.600
Li 0.790 0.692 0.925
Li 0.956 0.530 0.598
Li 0.630 0.857 0.248
In 0.959 0.023 0.084
In 0.626 0.363 0.762
In 0.456 0.525 0.087
In 0.120 0.861 0.762
Ag 0.292 0.196 0.923
Ag 0.092 0.482 0.420
Ag 0.105 0.345 0.255
Ag 0.587 0.987 0.422
Au 0.760 0.241 0.503
Au 0.856 0.164 0.343
Au 0.259 0.739 0.504
Au 0.339 0.662 0.342
I 0.192 0.411 0.964
I 0.198 0.253 0.396
I 0.811 0.061 0.571
I 0.860 0.232 0.117
I 0.306 0.061 0.049
I 0.365 0.244 0.638
I 0.719 0.440 0.458
I 0.648 0.233 0.884
I 0.470 0.397 0.211
I 0.020 0.069 0.798
I 0.522 0.070 0.276
I 0.969 0.403 0.724
I 0.696 0.903 0.962
I 0.683 0.759 0.387
I 0.314 0.559 0.570
I 0.367 0.736 0.124
I 0.799 0.561 0.048
I 0.864 0.743 0.637
I 0.213 0.938 0.460
I 0.136 0.734 0.886
I 0.979 0.903 0.212
I 0.527 0.570 0.801
I 0.004 0.570 0.276
I 0.465 0.901 0.725
Li has 4 I at 2.73–2.78 Å; In has 4 I at 2.72–2.73 Å; Ag has 4 I at 2.81–2.94 Å; Au has 2 I at 2.56–2.57 Å.
Volume 36.17 Å³/atom. Energy +1.1 meV/atom.

S20, with 40 atoms in the cell that was calculated:
P1; a 7.657, b 11.539, c 17.189, α 95.5, β 97.7, γ 104.0
Li 0.207 0.020 0.824
Li 0.005 0.199 0.176
Li 0.857 0.360 0.499
Li 0.360 0.859 0.501
In 0.530 0.190 0.661
In 0.687 0.028 0.339
In 0.026 0.687 0.663
In 0.189 0.530 0.338
Ag 0.086 0.094 0.999
Ag 0.678 0.515 0.831
Ag 0.535 0.694 0.169
Ag 0.655 0.648 0.999
Au 0.318 0.407 0.079
Au 0.424 0.328 0.921
Au 0.826 0.911 0.079
Au 0.907 0.828 0.918
I 0.553 0.068 0.788
I 0.592 0.237 0.376
I 0.926 0.416 0.212
I 0.872 0.230 0.623
I 0.424 0.395 0.696
I 0.347 0.216 0.139
I 0.027 0.068 0.301
I 0.090 0.223 0.863
I 0.265 0.068 0.538
I 0.764 0.422 0.974
I 0.200 0.398 0.460
I 0.743 0.104 0.041
I 0.039 0.560 0.788
I 0.097 0.739 0.376
I 0.430 0.910 0.213
I 0.367 0.725 0.623
I 0.939 0.898 0.700
I 0.905 0.734 0.143
I 0.530 0.562 0.300
I 0.574 0.737 0.852
I 0.762 0.569 0.539
I 0.254 0.907 0.958
I 0.702 0.896 0.462
I 0.277 0.601 0.028
Li has 4 I at 2.73–2.79 Å; In has 4 I at 2.72–2.73 Å; Ag has 4 I at 2.81–2.94 Å; Au has 2 I at 2.56–2.57 Å.
Volume 36.17 Å³/atom. Energy +1.1 meV/atom.

S21, with 40 atoms in the cell that was calculated:
P1; a 7.579, b 11.516, c 17.376, α 95.7, β 97.6, γ 103.7
Li 0.293 0.194 0.925
Li 0.633 0.854 0.249
Li 0.958 0.529 0.601
Li 0.455 0.026 0.601
In 0.961 0.024 0.086
In 0.623 0.360 0.763
In 0.459 0.521 0.089
In 0.127 0.861 0.765
Ag 0.793 0.690 0.926
Ag 0.094 0.480 0.422
Ag 0.107 0.344 0.258
Ag 0.590 0.986 0.424
Au 0.763 0.240 0.506
Au 0.857 0.161 0.345
Au 0.261 0.737 0.505
Au 0.342 0.661 0.344
I 0.198 0.405 0.965
I 0.200 0.251 0.399
I 0.814 0.059 0.573
I 0.862 0.233 0.121
I 0.305 0.063 0.048
I 0.366 0.240 0.639
I 0.721 0.439 0.461
I 0.639 0.232 0.887
I 0.472 0.397 0.214
I 0.029 0.069 0.803
I 0.524 0.068 0.277
I 0.968 0.401 0.727
I 0.694 0.907 0.965
I 0.687 0.758 0.388
I 0.316 0.557 0.572
I 0.369 0.733 0.124
I 0.805 0.557 0.053
I 0.868 0.743 0.640
I 0.216 0.936 0.461
I 0.149 0.731 0.887
I 0.983 0.902 0.212
I 0.522 0.567 0.799
I 0.007 0.570 0.279
I 0.470 0.900 0.727
Li has 4 I at 2.73–2.78 Å; In has 4 I at 2.72–2.73 Å; Ag has 4 I at 2.81–2.94 Å; Au has 2 I at 2.56–2.57 Å.
Volume 36.18 Å³/atom. Energy +1.1 meV/atom.

S79, with 40 atoms in the cell that was calculated:
P1; a 6.072, b 7.564, c 34.617, α 94.6, β 90.1, γ 113.6
Li 0.596 0.116 0.962
Li 0.049 0.048 0.470
Li 0.258 0.451 0.295
Li 0.443 0.806 0.123
In 0.476 0.880 0.547
In 0.175 0.273 0.882
In 0.019 0.962 0.042
In 0.143 0.247 0.382
Ag 0.779 0.436 0.798
Ag 0.716 0.577 0.714
Ag 0.919 0.716 0.631
Ag 0.267 0.636 0.211
Au 0.249 0.503 0.755
Au 0.322 0.651 0.674
Au 0.796 0.551 0.250
Au 0.879 0.716 0.170
I 0.192 0.812 0.981
I 0.173 0.907 0.701
I 0.645 0.753 0.787
I 0.069 0.574 0.563
I 0.385 0.189 0.529
I 0.334 0.126 0.819
I 0.843 0.247 0.727
I 0.499 0.421 0.942
I 0.784 0.026 0.609
I 0.771 0.970 0.900
I 0.468 0.401 0.642
I 0.077 0.581 0.865
I 0.647 0.738 0.485
I 0.702 0.962 0.193
I 0.189 0.784 0.285
I 0.617 0.660 0.060
I 0.921 0.266 0.023
I 0.847 0.150 0.318
I 0.377 0.305 0.226
I 0.944 0.349 0.446
I 0.334 0.108 0.104
I 0.236 0.943 0.403
I 0.039 0.479 0.137
I 0.546 0.544 0.362
Li has 4 I at 2.71–2.79 Å; In has 4 I at 2.72–2.73 Å; Ag has 4 I at 2.80–2.96 Å; Au has 2 I at 2.56–2.57 Å.
Volume 36.28 Å³/atom. Energy +2.6 meV/atom.
By those neighbours, no two Li share an anion; no two In share an anion; the Ag polyhedra share edges with one another and form isolated groups; no two Au share an anion. All the bonds between cations and anions together form sheets.

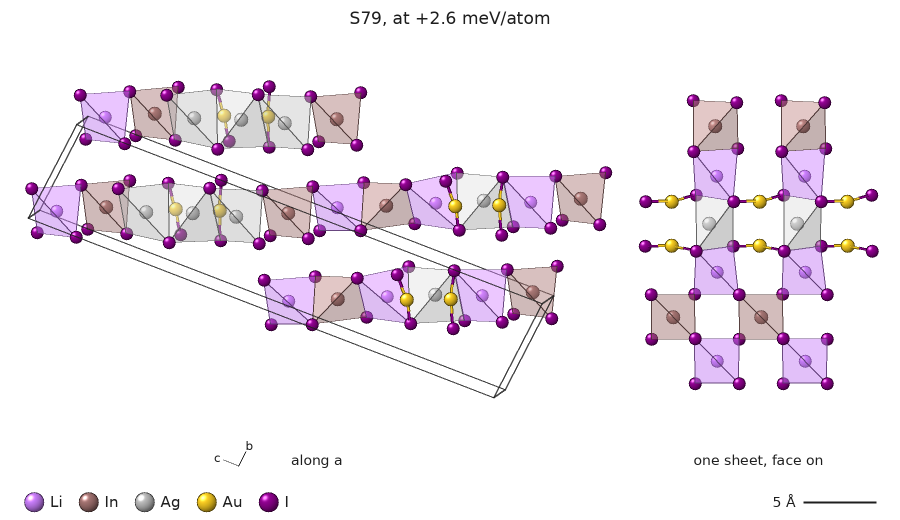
S79, at +2.6 meV/atom, seen along a (left) and as one sheet, face on (right), with its conventional cell outlined. Polyhedra are drawn round Li, In and Ag.

S96, with 40 atoms in the cell that was calculated:
P1; a 6.064, b 7.612, c 34.362, α 94.9, β 90.1, γ 112.9
Li 0.577 0.098 0.962
Li 0.728 0.404 0.800
Li 0.067 0.120 0.453
Li 0.230 0.444 0.296
In 0.962 0.925 0.541
In 0.152 0.250 0.882
In 0.003 0.945 0.042
In 0.656 0.283 0.376
Ag 0.721 0.574 0.710
Ag 0.903 0.712 0.632
Ag 0.352 0.625 0.206
Ag 0.435 0.780 0.124
Au 0.259 0.494 0.752
Au 0.318 0.647 0.672
Au 0.766 0.538 0.248
Au 0.839 0.710 0.169
I 0.180 0.796 0.981
I 0.179 0.908 0.701
I 0.656 0.730 0.785
I 0.079 0.628 0.559
I 0.357 0.223 0.520
I 0.323 0.104 0.819
I 0.839 0.253 0.730
I 0.478 0.401 0.943
I 0.765 0.023 0.606
I 0.756 0.950 0.900
I 0.458 0.397 0.638
I 0.052 0.551 0.862
I 0.664 0.824 0.477
I 0.718 0.987 0.193
I 0.179 0.769 0.276
I 0.606 0.638 0.058
I 0.899 0.246 0.024
I 0.835 0.139 0.315
I 0.353 0.276 0.229
I 0.972 0.428 0.439
I 0.312 0.093 0.105
I 0.263 0.977 0.394
I 0.006 0.467 0.140
I 0.561 0.587 0.357
Li has 4 I at 2.71–2.78 Å; In has 4 I at 2.72–2.73 Å; Ag has 4 I at 2.80–3.01 Å; Au has 2 I at 2.56–2.57 Å.
Volume 36.38 Å³/atom. Energy +3.3 meV/atom.
By those neighbours, no two Li share an anion; no two In share an anion; the Ag polyhedra share edges with one another and form isolated groups; no two Au share an anion. All the bonds between cations and anions together form sheets.

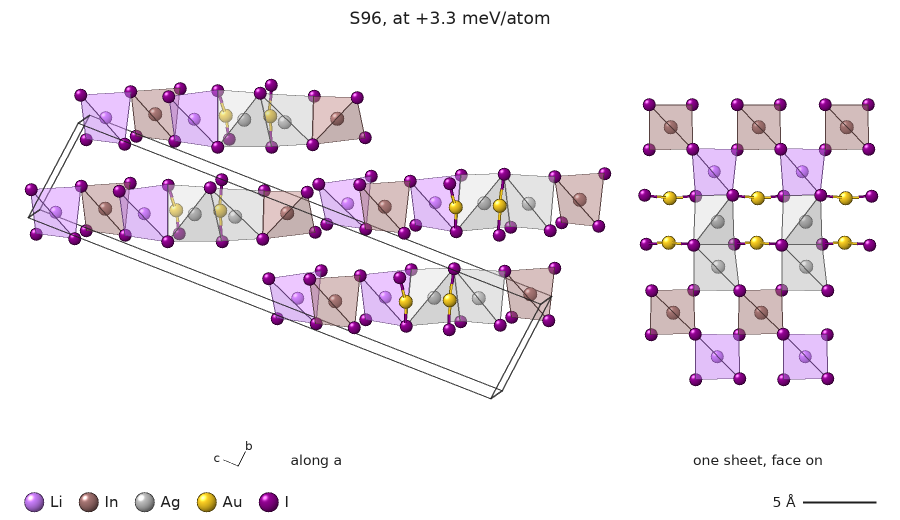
S96, at +3.3 meV/atom, seen along a (left) and as one sheet, face on (right), with its conventional cell outlined. Polyhedra are drawn round Li, In and Ag.

S97, with 60 atoms in the cell that was calculated:
P1; a 6.100, b 19.016, c 21.253, α 63.7, β 81.9, γ 89.4
Li 0.503 0.929 0.996
Li 0.524 0.605 0.998
Li 0.842 0.596 0.329
Li 0.853 0.270 0.332
Li 0.170 0.278 0.663
Li 0.187 0.924 0.663
In 0.993 0.090 0.997
In 0.012 0.770 0.993
In 0.334 0.756 0.331
In 0.344 0.433 0.331
In 0.665 0.428 0.666
In 0.167 0.102 0.662
Ag 0.466 0.419 0.003
Ag 0.475 0.256 0.999
Ag 0.807 0.086 0.334
Ag 0.818 0.922 0.331
Ag 0.145 0.749 0.667
Ag 0.150 0.592 0.665
Au 0.025 0.505 0.000
Au 0.030 0.340 0.007
Au 0.351 0.172 0.334
Au 0.364 0.009 0.337
Au 0.696 0.834 0.664
Au 0.704 0.671 0.672
I 0.127 0.723 0.241
I 0.237 0.280 0.114
I 0.678 0.467 0.094
I 0.277 0.215 0.908
I 0.862 0.302 0.756
I 0.807 0.732 0.906
I 0.355 0.567 0.901
I 0.714 0.802 0.084
I 0.377 0.462 0.757
I 0.629 0.558 0.242
I 0.789 0.383 0.908
I 0.209 0.642 0.083
I 0.470 0.396 0.573
I 0.573 0.948 0.444
I 0.005 0.133 0.429
I 0.616 0.882 0.240
I 0.204 0.965 0.085
I 0.138 0.397 0.242
I 0.682 0.234 0.235
I 0.047 0.469 0.419
I 0.711 0.125 0.089
I 0.960 0.231 0.581
I 0.125 0.050 0.238
I 0.544 0.307 0.419
I 0.786 0.056 0.907
I 0.906 0.613 0.780
I 0.355 0.794 0.760
I 0.957 0.550 0.574
I 0.545 0.632 0.418
I 0.464 0.057 0.580
I 0.021 0.894 0.563
I 0.374 0.145 0.746
I 0.051 0.792 0.422
I 0.300 0.894 0.906
I 0.469 0.715 0.571
I 0.882 0.974 0.741
Li has 4 I at 2.70–2.78 Å; In has 4 I at 2.72–2.73 Å; Ag has 4 I at 2.80–2.93 Å; Au has 2 I at 2.56–2.57 Å.
Volume 36.42 Å³/atom. Energy +3.4 meV/atom.
By those neighbours, no two Li share an anion; no two In share an anion; the Ag polyhedra share edges with one another and form isolated groups; no two Au share an anion. All the bonds between cations and anions together form sheets.

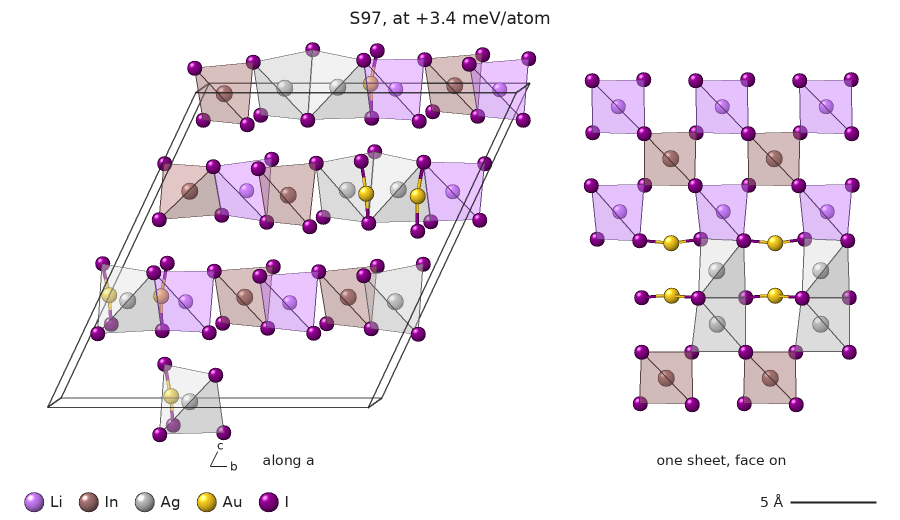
S97, at +3.4 meV/atom, seen along a (left) and as one sheet, face on (right), with its conventional cell outlined. Polyhedra are drawn round Li, In and Ag.

The lowest state's formation energy from the elements is -0.582 eV per atom. It lies at +22.1 meV/atom against the lowest mixture of the competing phases that were tried. At 0 K in this potential, LiInAgAuI6 is unstable against decomposition into LiI, LiAuI4, Au and InAgI4. In this potential, at 100, 200 and 300 K LiInAgAuI6 is unstable, and would split into Au, InAgI4, LiAuI4 and LiI; at 450 and 600 K it is unstable, and would split into Au, InAgI4, LiI and I2 gas; at 750 and 900 K it is unstable, and would split into AgI, Au, LiI, I2 gas and InI3 gas.
